# The statistical mechanics of Na4SrTe2F2

The nominal charges in Na4SrTe2F2 are Na +1, Sr +2, Te -2 and F -1. This works out the orderings within each of its polymorphs, which polymorph is lowest at each temperature, and whether it would split into other compounds. These energies come from a learned interatomic potential, not from DFT, and are for static structures at zero pressure. Heights are in meV per atom above the lowest state that the search found. A structure is given by its space group, its conventional cell in Å and degrees, and one atom of each site, with its Wyckoff position and fractional coordinates. Wave vectors and meshes refer to the primitive cell that was calculated, which isn't always the one printed. An atom's neighbours are those within 1.2 times the distance of its nearest, with each distance scaled by the two atoms' covalent radii, and any within the sum of those radii.

## Exchanges

The energy in eV to exchange two atoms and relax, from the cheapest to the dearest exchange tried:
In S1, in a cell of 36 atoms: F with Te, 1.86 to 4.36; Na with Sr, 0.59 to 0.96.
In S3, in a cell of 54 atoms: F with Te, 1.75 to 4.02; Na with Sr, 0.13 to 0.93.
In S60, in a cell of 36 atoms: F with Te, -0.82 to 3.31; Na with Sr, 0.26 to 0.56.
In S72, in a cell of 54 atoms: F with Te, 0.82 to 4.99; Na with Sr, -0.23 to 1.34.
In S73, in a cell of 36 atoms: F with Te, 1.98 to 2.58; Na with Sr, 0.22 to 0.47.

## Framework F1

Framework F1 was taken from state S1. In its cell of 36 atoms, Na and Sr share sites, which gives 4845 arrangements. With the shared sites taken as alike it has space group Cmcm, and 8 symmetry operations map the cell on itself. Symmetry leaves 643 distinct ones, and all were relaxed. In 242 the atoms left the framework as they relaxed.

At 300 K, kT = 0.02585 eV. For F1, the 10 largest terms g exp(−ΔE/kT), with ΔE in eV for the cell of 36 atoms above its lowest ordering, and g the number of arrangements that an ordering stands for:
1 × exp(−0.0000/0.02585) = 1
8 × exp(−0.5855/0.02585) = 1.169e-09
8 × exp(−0.5868/0.02585) = 1.108e-09
8 × exp(−0.7639/0.02585) = 1.176e-12
8 × exp(−0.7722/0.02585) = 8.525e-13
8 × exp(−0.8032/0.02585) = 2.567e-13
8 × exp(−0.8588/0.02585) = 2.99e-14
8 × exp(−0.8626/0.02585) = 2.583e-14
8 × exp(−0.9323/0.02585) = 1.74e-15
4 × exp(−0.9559/0.02585) = 3.496e-16
The other 633 orderings add 2.22e-16.
Z = 1, so F = −kT ln Z = 0.0000 eV for the cell, or 0.00 meV/atom. The mean ΔE is 0.0000 eV, so S = ln Z + ⟨ΔE⟩/kT = 0.000 + 0.000 = 0.000 k for the cell, against ln 4845 = 8.486 k for a random arrangement.

At 900 K, kT = 0.07756 eV. For F1, the 10 largest terms g exp(−ΔE/kT), with ΔE in eV for the cell of 36 atoms above its lowest ordering, and g the number of arrangements that an ordering stands for:
1 × exp(−0.0000/0.07756) = 1
8 × exp(−0.5855/0.07756) = 0.004213
8 × exp(−0.5868/0.07756) = 0.00414
8 × exp(−0.7639/0.07756) = 0.0004222
8 × exp(−0.7722/0.07756) = 0.0003793
8 × exp(−0.8032/0.07756) = 0.0002542
8 × exp(−0.8588/0.07756) = 0.0001241
8 × exp(−0.8626/0.07756) = 0.0001182
8 × exp(−0.9323/0.07756) = 4.812e-05
4 × exp(−0.9559/0.07756) = 1.775e-05
The other 633 orderings add 5.939e-05.
Z = 1.01, so F = −kT ln Z = -0.0008 eV for the cell, or -0.02 meV/atom. The mean ΔE is 0.0060 eV, so S = ln Z + ⟨ΔE⟩/kT = 0.010 + 0.077 = 0.087 k for the cell, against ln 4845 = 8.486 k for a random arrangement.

For F1 against temperature: the mean energy and the free energy of the arrangements (meV/atom above the lowest state, without vibrations), their entropy and heat capacity (k per atom), the lowest ordering's share, and the Warren–Cowley parameters of nearest shared sites (Na-Sr), which are negative where unlike neighbours are commoner than by chance. Where the atoms' sizes differ much, that shell can miss the longer bonds, and since the parameters are normalised by the overall composition they can then pass their usual bounds. An ordering's symmetry copies count as arrangements here. A random arrangement's entropy is 0.236 k per atom.
100 K: E 0.0, F 0.0, S 0.000, C 0.000, lowest 100%, α 0.30
200 K: E 0.0, F 0.0, S 0.000, C 0.000, lowest 100%, α 0.30
300 K: E 0.0, F 0.0, S 0.000, C 0.000, lowest 100%, α 0.30
450 K: E 0.0, F 0.0, S 0.000, C 0.000, lowest 100%, α 0.30
600 K: E 0.0, F 0.0, S 0.000, C 0.001, lowest 100%, α 0.30
750 K: E 0.0, F 0.0, S 0.001, C 0.005, lowest 100%, α 0.30
900 K: E +0.2, F 0.0, S 0.002, C 0.017, lowest 99%, α 0.30
1050 K: E +0.5, F -0.1, S 0.007, C 0.041, lowest 97%, α 0.30
1200 K: E +1.3, F -0.2, S 0.014, C 0.076, lowest 93%, α 0.29
1500 K: E +4.2, F -0.9, S 0.040, C 0.150, lowest 78%, α 0.28; 1.3% has left the framework
1800 K: E +8.7, F -2.3, S 0.071, C 0.187, lowest 59%, α 0.26; 2.8% has left the framework

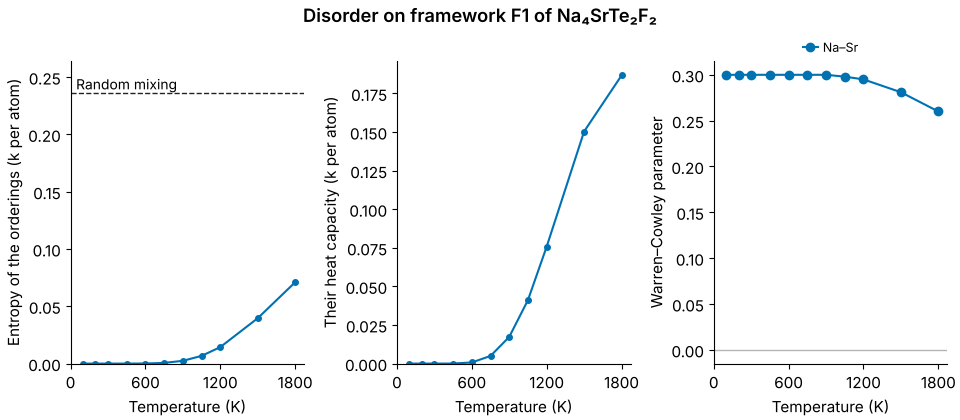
The orderings of framework F1 in equilibrium, without vibrations. Their entropy is 0.000 k per atom at 300 K and 0.002 at 900 K, against 0.236 for random mixing. A negative Warren–Cowley parameter means that unlike neighbours are commoner than by chance.

The lowest ordering of F1:
Cmcm; a 4.547, b 26.339, c 6.609, α 90.0, β 90.0, γ 90.0
Na 8f 0.000 0.624 0.498
Na 4c 0.000 0.939 0.750
Na 4b 0.500 0.000 0.500
Sr 4c 0.500 0.713 0.750
Te 4c 0.000 0.937 0.250
Te 4c 0.000 0.811 0.750
F 4c 0.000 0.679 0.750
F 4c 0.500 0.937 0.750
Na has 6 Te/F at 2.21–3.35 Å; Sr has 6 Te/F at 2.44–3.44 Å.
Volume 21.98 Å³/atom. Energy 0.0 meV/atom.

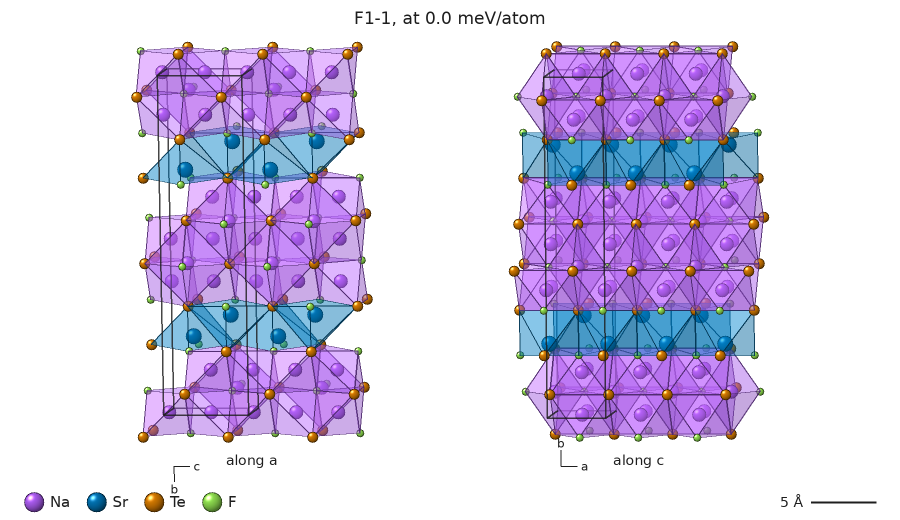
F1-1, at 0.0 meV/atom, seen along a (left) and along c (right), with its conventional cell outlined. Polyhedra are drawn round Na and Sr.

The special quasirandom structure of F1, relaxed:
P1; a 8.194, b 8.235, c 14.349, α 103.2, β 97.1, γ 109.7
Na 0.506 0.412 0.521
Na 0.629 0.155 0.285
Na 0.658 0.619 0.754
Na 0.871 0.048 0.865
Na 0.184 0.926 0.144
Na 0.243 0.237 0.024
Na 0.351 0.364 0.265
Na 0.051 0.350 0.409
Na 0.929 0.653 0.592
Na 0.094 0.626 0.270
Na 0.043 0.032 0.530
Na 0.679 0.460 0.146
Na 0.997 0.483 0.022
Na 0.783 0.743 0.014
Na 0.870 0.889 0.267
Na 0.851 0.320 0.704
Sr 0.537 0.832 0.416
Sr 0.527 0.005 0.018
Sr 0.364 0.906 0.730
Sr 0.314 0.516 0.873
Te 0.594 0.311 0.898
Te 0.436 0.687 0.131
Te 0.712 0.918 0.645
Te 0.279 0.053 0.369
Te 0.103 0.808 0.900
Te 0.933 0.181 0.139
Te 0.216 0.458 0.642
Te 0.767 0.565 0.372
F 0.786 0.056 0.382
F 0.154 0.900 0.615
F 0.584 0.791 0.890
F 0.434 0.189 0.136
F 0.279 0.559 0.367
F 0.724 0.461 0.638
F 0.086 0.309 0.914
F 0.933 0.683 0.137
Na has 3 to 6 Te/F at 2.11–3.68 Å (uncounted ones from 2.71); Sr has 5 or 6 Te/F at 2.21–3.52 Å (uncounted ones from 3.25).
Volume 24.05 Å³/atom. Energy +61.2 meV/atom.

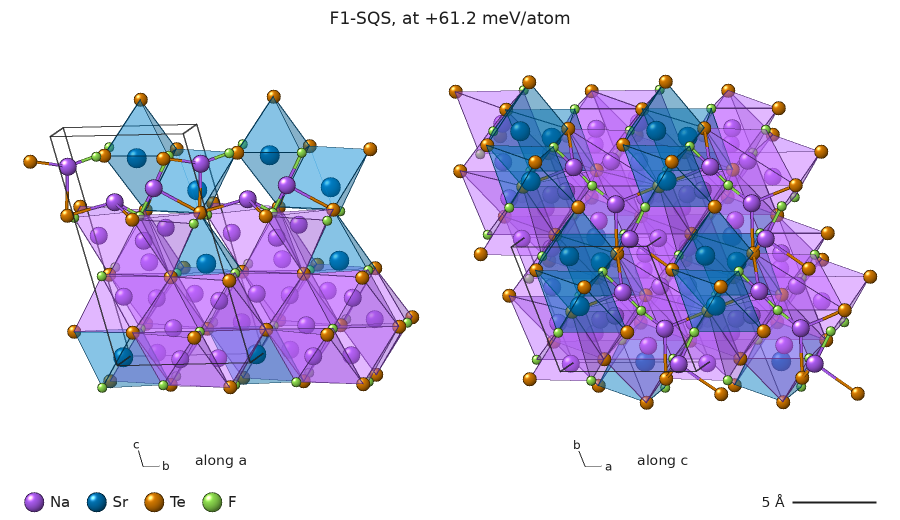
F1-SQS, at +61.2 meV/atom, seen along a (left) and along c (right), with its conventional cell outlined. Polyhedra are drawn round Na and Sr where four to nine neighbours enclose it.

## Framework F2

Framework F2 was taken from state S3. In its cell of 54 atoms, Na and Sr share sites, which gives 593775 arrangements. With the shared sites taken as alike it has space group Pm, and 2 symmetry operations map the cell on itself. 1090 distinct ones were relaxed. A lattice cluster expansion proposed most of them, by importance sampling, but every energy is the potential's own. In 112 the atoms left the framework as they relaxed.

At 300 K, kT = 0.02585 eV. For F2, the 10 largest terms g exp(−ΔE/kT), with ΔE in eV for the cell of 54 atoms above its lowest ordering, and g the number of arrangements that an ordering stands for:
1 × exp(−0.0000/0.02585) = 1
1 × exp(−0.0002/0.02585) = 0.9938
1 × exp(−0.0002/0.02585) = 0.9938
1 × exp(−0.0059/0.02585) = 0.7947
1 × exp(−0.0059/0.02585) = 0.7947
1 × exp(−0.0222/0.02585) = 0.4238
1 × exp(−0.0224/0.02585) = 0.4211
1 × exp(−0.0228/0.02585) = 0.4142
1 × exp(−0.0230/0.02585) = 0.4116
1 × exp(−0.0231/0.02585) = 0.4099
The other 1080 orderings add 3.159.
Z = 9.817, so F = −kT ln Z = -0.0590 eV for the cell, or -1.09 meV/atom. The mean ΔE is 0.0186 eV, so S = ln Z + ⟨ΔE⟩/kT = 2.284 + 0.720 = 3.004 k for the cell, against ln 593775 = 13.294 k for a random arrangement.

At 900 K, kT = 0.07756 eV. For F2, the 10 largest terms g exp(−ΔE/kT), with ΔE in eV for the cell of 54 atoms above its lowest ordering, and g the number of arrangements that an ordering stands for:
1 × exp(−0.0000/0.07756) = 1
1 × exp(−0.0002/0.07756) = 0.9979
1 × exp(−0.0002/0.07756) = 0.9979
1 × exp(−0.0059/0.07756) = 0.9263
1 × exp(−0.0059/0.07756) = 0.9263
1 × exp(−0.0222/0.07756) = 0.7511
1 × exp(−0.0224/0.07756) = 0.7496
1 × exp(−0.0228/0.07756) = 0.7454
1 × exp(−0.0230/0.07756) = 0.7439
1 × exp(−0.0231/0.07756) = 0.7428
The other 1080 orderings add 21.9.
Z = 30.48, so F = −kT ln Z = -0.2650 eV for the cell, or -4.91 meV/atom. The mean ΔE is 0.1255 eV, so S = ln Z + ⟨ΔE⟩/kT = 3.417 + 1.618 = 5.035 k for the cell, against ln 593775 = 13.294 k for a random arrangement.

For F2 against temperature: the mean energy and the free energy of the arrangements (meV/atom above the lowest state, without vibrations), their entropy and heat capacity (k per atom), the lowest ordering's share, and the Warren–Cowley parameters of nearest shared sites (Na-Sr), which are negative where unlike neighbours are commoner than by chance. Where the atoms' sizes differ much, that shell can miss the longer bonds, and since the parameters are normalised by the overall composition they can then pass their usual bounds. An ordering's symmetry copies count as arrangements here. A random arrangement's entropy is 0.246 k per atom.
100 K: E +5.9, F +5.6, S 0.039, C 0.018, lowest 22%, α 0.48; 1.1% rests on samples worth 1 independent ones
200 K: E +6.1, F +5.2, S 0.050, C 0.013, lowest 14%, α 0.51; 3.4% rests on samples worth 2 independent ones
300 K: E +6.2, F +4.7, S 0.056, C 0.015, lowest 10%, α 0.52; 5.2% rests on samples worth 2 independent ones
450 K: E +6.4, F +4.0, S 0.064, C 0.027, lowest 7.5%, α 0.53; 9.3% rests on samples worth 6 independent ones
600 K: E +6.9, F +3.1, S 0.073, C 0.040, lowest 5.7%, α 0.54; 16% rests on samples worth 14 independent ones
750 K: E +7.5, F +2.1, S 0.084, C 0.050, lowest 4.3%, α 0.53; 23% rests on samples worth 25 independent ones
900 K: E +8.1, F +0.9, S 0.093, C 0.056, lowest 3.3%, α 0.52; 31% rests on samples worth 37 independent ones
1050 K: E +8.9, F -0.3, S 0.102, C 0.060, lowest 2.5%, α 0.51; 38% rests on samples worth 49 independent ones
1200 K: E +9.7, F -1.7, S 0.110, C 0.062, lowest 1.9%, α 0.50; 45% rests on samples worth 62 independent ones
1500 K: E +11.3, F -4.8, S 0.125, C 0.066, lowest 1.2%, α 0.46; 56% rests on samples worth 90 independent ones
1800 K: E +13.1, F -8.2, S 0.137, C 0.068, lowest 0.8%, α 0.43; 65% rests on samples worth 115 independent ones

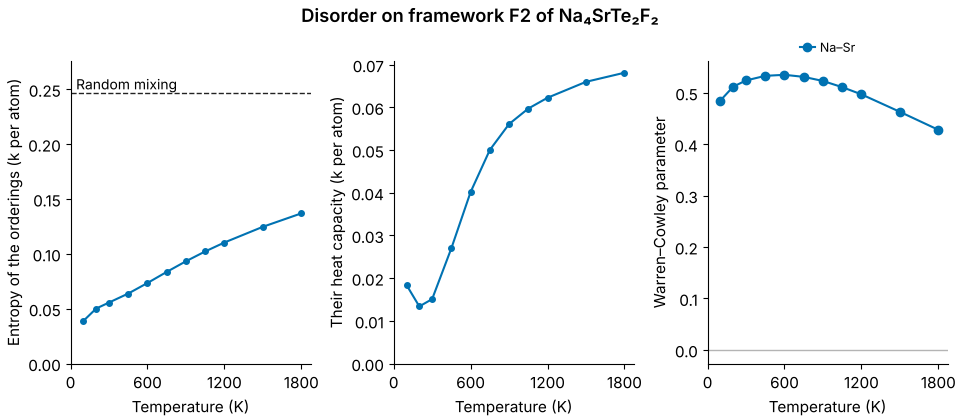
The orderings of framework F2 in equilibrium, without vibrations. Their entropy is 0.056 k per atom at 300 K and 0.093 at 900 K, against 0.246 for random mixing. A negative Warren–Cowley parameter means that unlike neighbours are commoner than by chance.

The lowest ordering of F2:
Pm; a 13.899, b 4.633, c 19.073, α 90.0, β 102.8, γ 90.0
Na 1a 0.719 0.000 0.009
Na 1a 0.180 0.000 0.494
Na 1b 0.807 0.500 0.941
Na 1a 0.437 0.000 0.246
Na 1b 0.604 0.500 0.245
Na 1b 0.144 0.500 0.375
Na 1b 0.391 0.500 0.122
Na 1b 0.355 0.500 0.497
Na 1b 0.886 0.500 0.642
Na 1a 0.331 0.000 0.978
Na 1a 0.846 0.000 0.502
Na 1a 0.108 0.000 0.251
Na 1b 0.272 0.500 0.249
Na 1b 0.806 0.500 0.375
Na 1b 0.068 0.500 0.128
Na 1b 0.008 0.500 0.498
Na 1b 0.564 0.500 0.640
Na 1a 0.520 0.000 0.501
Na 1b 0.190 0.500 0.983
Na 1a 0.772 0.000 0.250
Na 1b 0.941 0.500 0.252
Na 1b 0.481 0.500 0.373
Na 1b 0.744 0.500 0.127
Na 1b 0.683 0.500 0.503
Sr 1a 0.771 0.000 0.794
Sr 1b 0.225 0.500 0.640
Sr 1a 0.442 0.000 0.797
Sr 1b 0.516 0.500 0.975
Sr 1a 0.109 0.000 0.802
Sr 1a 0.005 0.000 0.980
Te 1b 0.612 0.500 0.818
Te 1a 0.385 0.000 0.620
Te 1a 0.311 0.000 0.375
Te 1a 0.567 0.000 0.118
Te 1b 0.281 0.500 0.816
Te 1a 0.053 0.000 0.623
Te 1a 0.977 0.000 0.376
Te 1a 0.230 0.000 0.124
Te 1b 0.947 0.500 0.824
Te 1a 0.719 0.000 0.621
Te 1a 0.642 0.000 0.371
Te 1a 0.906 0.000 0.129
F 1b 0.356 0.500 0.003
F 1a 0.822 0.000 0.930
F 1b 0.183 0.500 0.505
F 1b 0.438 0.500 0.247
F 1b 0.037 0.500 0.008
F 1a 0.472 0.000 0.928
F 1b 0.846 0.500 0.499
F 1b 0.107 0.500 0.253
F 1b 0.696 0.500 0.007
F 1a 0.156 0.000 0.932
F 1b 0.517 0.500 0.498
F 1b 0.772 0.500 0.250
Na has 5 to 8 Te/F at 2.20–3.81 Å (uncounted ones from 3.16); Sr has 6 to 8 Te/F at 2.40–3.73 Å.
Volume 22.18 Å³/atom. Energy +5.8 meV/atom.

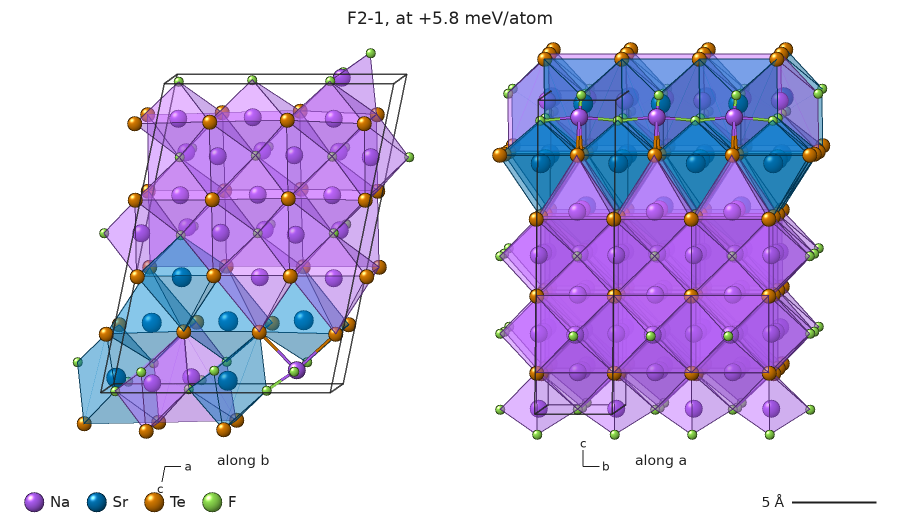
F2-1, at +5.8 meV/atom, seen along b (left) and along a (right), with its conventional cell outlined. Polyhedra are drawn round Na and Sr where four to nine neighbours enclose it.

The special quasirandom structure of F2, relaxed:
P1; a 4.583, b 14.220, c 20.929, α 102.5, β 90.4, γ 90.2
Na 0.494 0.214 0.179
Na 0.494 0.330 0.065
Na 0.502 0.805 0.502
Na 0.990 0.169 0.065
Na 0.511 0.588 0.739
Na 0.006 0.847 0.625
Na 0.002 0.653 0.497
Na 0.499 0.529 0.187
Na 0.997 0.248 0.290
Na 0.456 0.654 0.073
Na 0.496 0.073 0.307
Na 0.996 0.482 0.061
Na 0.509 0.882 0.749
Na 0.011 0.734 0.751
Na 0.005 0.179 0.621
Na 0.994 0.942 0.915
Na 0.482 0.869 0.187
Na 0.993 0.472 0.333
Na 0.486 0.009 0.061
Na 0.502 0.495 0.489
Na 0.981 0.870 0.079
Na 0.007 0.031 0.755
Na 0.005 0.544 0.617
Na 0.008 0.238 0.918
Sr 0.996 0.756 0.333
Sr 0.011 0.407 0.736
Sr 0.020 0.612 0.899
Sr 0.003 0.990 0.496
Sr 0.509 0.211 0.753
Sr 0.002 0.307 0.492
Te 0.997 0.373 0.190
Te 0.497 0.622 0.388
Te 0.506 0.690 0.621
Te 0.515 0.433 0.848
Te 0.972 0.707 0.180
Te 0.499 0.922 0.389
Te 0.506 0.022 0.630
Te 0.517 0.759 0.861
Te 0.992 0.050 0.204
Te 0.500 0.299 0.386
Te 0.507 0.358 0.624
Te 0.507 0.087 0.859
F 0.059 0.609 0.005
F 0.491 0.170 0.071
F 0.003 0.825 0.516
F 0.011 0.570 0.733
F 0.989 0.993 0.020
F 0.497 0.493 0.074
F 0.003 0.156 0.517
F 0.009 0.878 0.735
F 0.997 0.308 0.017
F 0.481 0.857 0.078
F 0.002 0.485 0.511
F 0.009 0.233 0.732
Na has 3 to 6 Te/F at 2.10–3.65 Å (uncounted ones from 2.87); Sr has 5 or 6 Te/F at 2.22–3.74 Å (uncounted ones from 3.40).
Volume 24.66 Å³/atom. Energy +93.5 meV/atom.

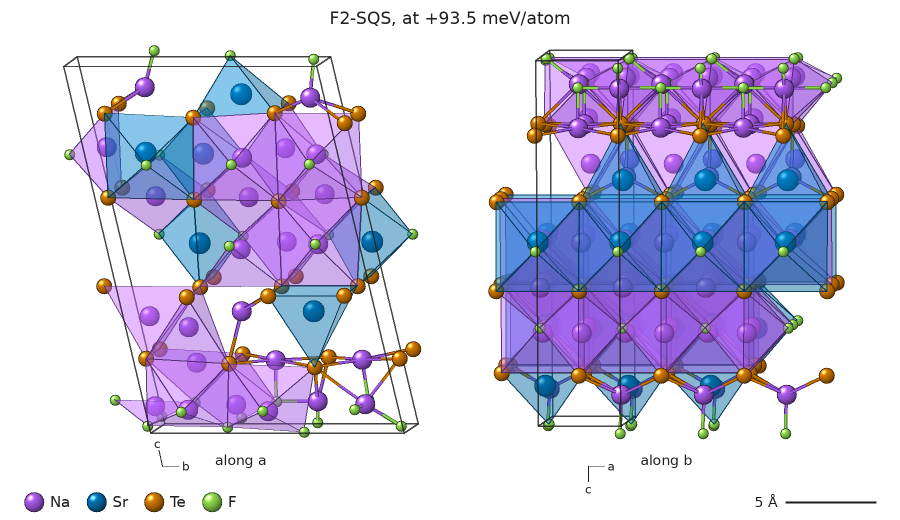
F2-SQS, at +93.5 meV/atom, seen along a (left) and along b (right), with its conventional cell outlined. Polyhedra are drawn round Na and Sr where four to nine neighbours enclose it.

## Framework F3

Framework F3 was taken from state S73. In its cell of 36 atoms, Na and Sr share sites, which gives 4845 arrangements. With the shared sites taken as alike it has space group Pbam, and 16 symmetry operations map the cell on itself. Symmetry leaves 387 distinct ones, and all were relaxed. In 2 the atoms left the framework as they relaxed.

At 300 K, kT = 0.02585 eV. For F3, the 10 largest terms g exp(−ΔE/kT), with ΔE in eV for the cell of 36 atoms above its lowest ordering, and g the number of arrangements that an ordering stands for:
1 × exp(−0.0000/0.02585) = 1
4 × exp(−0.0914/0.02585) = 0.1166
4 × exp(−0.1417/0.02585) = 0.01668
16 × exp(−0.2222/0.02585) = 0.002957
4 × exp(−0.2028/0.02585) = 0.001566
4 × exp(−0.2415/0.02585) = 0.0003505
8 × exp(−0.2643/0.02585) = 0.0002903
16 × exp(−0.2934/0.02585) = 0.0001882
16 × exp(−0.2942/0.02585) = 0.0001828
8 × exp(−0.3171/0.02585) = 3.769e-05
The other 377 orderings add 0.0002522.
Z = 1.139, so F = −kT ln Z = -0.0034 eV for the cell, or -0.09 meV/atom. The mean ΔE is 0.0126 eV, so S = ln Z + ⟨ΔE⟩/kT = 0.130 + 0.488 = 0.618 k for the cell, against ln 4845 = 8.486 k for a random arrangement.

At 900 K, kT = 0.07756 eV. For F3, the 10 largest terms g exp(−ΔE/kT), with ΔE in eV for the cell of 36 atoms above its lowest ordering, and g the number of arrangements that an ordering stands for:
4 × exp(−0.0914/0.07756) = 1.231
1 × exp(−0.0000/0.07756) = 1
16 × exp(−0.2222/0.07756) = 0.9114
4 × exp(−0.1417/0.07756) = 0.6439
16 × exp(−0.2934/0.07756) = 0.3639
16 × exp(−0.2942/0.07756) = 0.3603
4 × exp(−0.2028/0.07756) = 0.2926
8 × exp(−0.2643/0.07756) = 0.2649
16 × exp(−0.3369/0.07756) = 0.2078
4 × exp(−0.2415/0.07756) = 0.1777
The other 377 orderings add 4.725.
Z = 10.18, so F = −kT ln Z = -0.1799 eV for the cell, or -5.00 meV/atom. The mean ΔE is 0.2865 eV, so S = ln Z + ⟨ΔE⟩/kT = 2.320 + 3.694 = 6.014 k for the cell, against ln 4845 = 8.486 k for a random arrangement.

For F3 against temperature: the mean energy and the free energy of the arrangements (meV/atom above the lowest state, without vibrations), their entropy and heat capacity (k per atom), the lowest ordering's share, and the Warren–Cowley parameters of nearest shared sites (Na-Sr), which are negative where unlike neighbours are commoner than by chance. Where the atoms' sizes differ much, that shell can miss the longer bonds, and since the parameters are normalised by the overall composition they can then pass their usual bounds. An ordering's symmetry copies count as arrangements here. A random arrangement's entropy is 0.236 k per atom.
100 K: E +24.3, F +24.3, S 0.000, C 0.000, lowest 100%, α -0.17
200 K: E +24.4, F +24.3, S 0.004, C 0.017, lowest 98%, α -0.17
300 K: E +24.7, F +24.3, S 0.017, C 0.053, lowest 88%, α -0.17
450 K: E +25.8, F +23.8, S 0.051, C 0.124, lowest 62%, α -0.17
600 K: E +27.9, F +22.9, S 0.097, C 0.188, lowest 36%, α -0.16
750 K: E +30.3, F +21.3, S 0.139, C 0.176, lowest 19%, α -0.15
900 K: E +32.3, F +19.3, S 0.167, C 0.132, lowest 10%, α -0.14
1050 K: E +33.8, F +17.1, S 0.185, C 0.096, lowest 5.5%, α -0.13
1200 K: E +34.8, F +14.6, S 0.196, C 0.072, lowest 3.4%, α -0.13
1500 K: E +36.3, F +9.4, S 0.209, C 0.046, lowest 1.5%, α -0.12
1800 K: E +37.3, F +3.9, S 0.216, C 0.033, lowest 0.9%, α -0.11

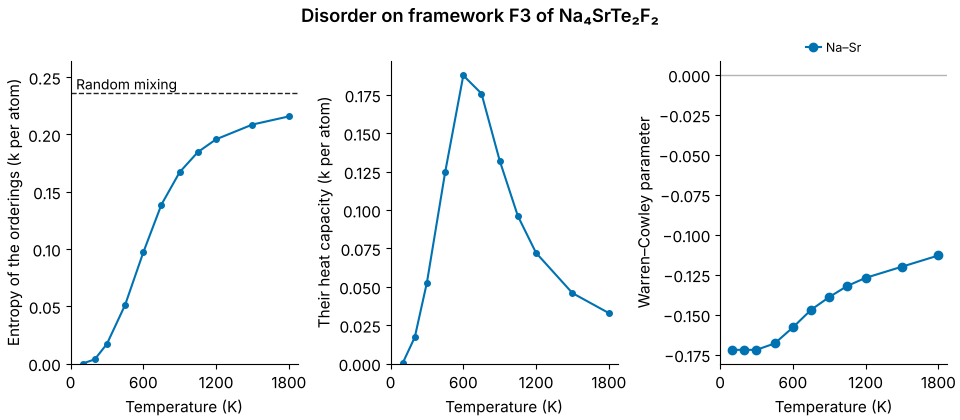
The orderings of framework F3 in equilibrium, without vibrations. Their entropy is 0.017 k per atom at 300 K and 0.167 at 900 K, against 0.236 for random mixing. A negative Warren–Cowley parameter means that unlike neighbours are commoner than by chance.

The lowest ordering of F3:
Pbam; a 6.636, b 13.242, c 4.754, α 90.0, β 90.0, γ 90.0
Na 4h 0.038 0.231 0.500
Na 4g 0.193 0.881 0.000
Sr 2d 0.500 0.000 0.500
Te 4g 0.216 0.631 0.000
F 4h 0.252 0.368 0.500
Na has 6 Te/F at 2.30–3.47 Å; Sr has 6 Te/F at 2.42–3.27 Å.
Volume 23.21 Å³/atom. Energy +24.3 meV/atom.

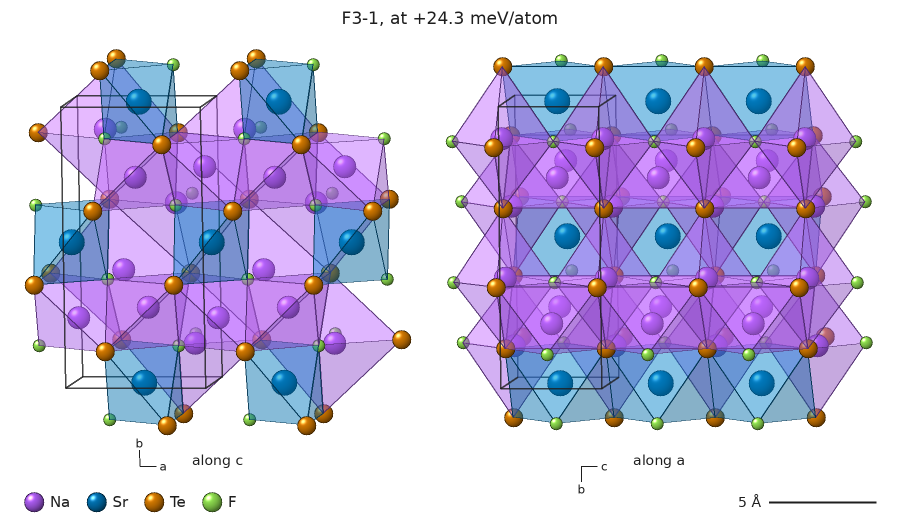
F3-1, at +24.3 meV/atom, seen along c (left) and along a (right), with its conventional cell outlined. Polyhedra are drawn round Na and Sr.

The special quasirandom structure of F3, relaxed:
P1; a 8.220, b 8.242, c 14.094, α 101.9, β 100.2, γ 109.6
Na 0.008 0.480 0.003
Na 0.001 0.999 0.495
Na 0.885 0.859 0.244
Na 0.141 0.628 0.266
Na 0.597 0.613 0.746
Na 0.556 0.375 0.895
Na 0.681 0.947 0.597
Na 0.453 0.673 0.118
Na 0.340 0.038 0.400
Na 0.505 0.495 0.503
Na 0.673 0.118 0.289
Na 0.838 0.368 0.726
Na 0.116 0.167 0.755
Na 0.141 0.423 0.595
Na 0.951 0.176 0.127
Na 0.862 0.563 0.399
Sr 0.354 0.880 0.724
Sr 0.514 0.012 0.009
Sr 0.390 0.360 0.242
Sr 0.024 0.833 0.889
Te 0.421 0.207 0.632
Te 0.786 0.074 0.865
Te 0.573 0.787 0.367
Te 0.201 0.926 0.129
Te 0.926 0.708 0.636
Te 0.291 0.589 0.869
Te 0.082 0.298 0.366
Te 0.709 0.435 0.128
F 0.060 0.813 0.370
F 0.192 0.443 0.133
F 0.304 0.053 0.872
F 0.441 0.680 0.624
F 0.569 0.308 0.374
F 0.692 0.951 0.137
F 0.795 0.555 0.861
F 0.938 0.189 0.626
Na has 4 or 6 Te/F at 2.20–3.64 Å (uncounted ones from 3.73); Sr has 6 Te/F at 2.32–3.45 Å.
Volume 23.56 Å³/atom. Energy +46.2 meV/atom.

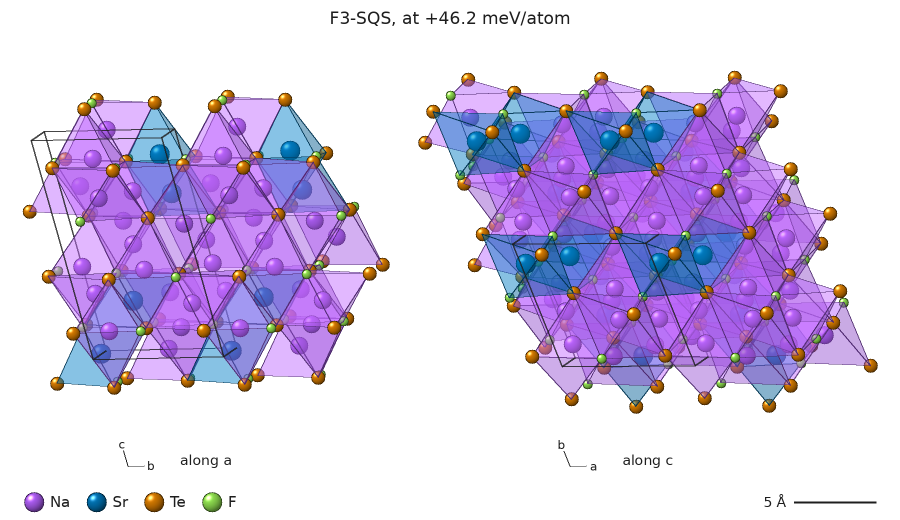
F3-SQS, at +46.2 meV/atom, seen along a (left) and along c (right), with its conventional cell outlined. Polyhedra are drawn round Na and Sr.

## Competing phases

103 phases of these elements were relaxed in the same potential. They are known or predicted structures, some with an element swapped. The lowest mixture of them with the composition Na4SrTe2F2, by shares of the atoms, with formation energies in eV per atom:
0.3333 of SrF2 (Fm-3m), -4.2362
0.6667 of Na2Te (Fm-3m), -1.1068
The mixture's formation energy is -2.1500 and that of the lowest state of Na4SrTe2F2 is -2.1090 eV per atom, so the crystal lies 40.9 meV/atom above the mixture at 0 K, without zero-point energy. At 0 K in this potential, Na4SrTe2F2 is unstable against decomposition into SrF2 and Na2Te. A competing phase that the list lacks would raise that height.

Other phases, with the space group that each started in, its formation energy in eV per atom and its height in meV per atom above that mixture's plane, which isn't unique, as the mixture has fewer phases than elements:
NaF (Fm-3m) -2.959, 0
Na (I-43d) 0.000, 0
Na (P63/mmc) 0.000, 0
Na3TeF (Pm-3m) -1.842, +6
Na2Te (Pnma) -1.081, +26
SrF2 (Pnma) -4.202, +34
Na4F3 (R-3m) -2.477, +60
Na2Te (P63/mmc) -1.038, +69
SrTe (Fm-3m) -2.022, +74
Na12Sr (I4/mmm) 0.019, +86
Na11Sr (P6/mmm) 0.023, +96
Na17Sr2 (R-3m) 0.025, +117
Na8Sr (I4/mmm) 0.022, +119
Na7Sr (C2/m) 0.024, +133
Na23Sr6 (Fm-3m) 0.008, +189
Na13Sr3 (Amm2) 0.033, +196
Na11Sr3 (Immm) 0.033, +220
Na7Sr2 (R-3m) 0.027, +221
Na5Te3 (I4/mcm) -1.011, +234
Sr4Te3 (R-3m) -1.671, +250
Na3Sr (Immm) 0.040, +258
Na8Sr3 (C2/m) 0.031, +268
Na5Sr2 (Ibam) 0.022, +272
Na2Sr (P63/mmc) -0.006, +285
Na5Sr3 (Cmmm) 0.007, +334
Na3Sr2 (Fdd2) 0.029, +378
Na4Sr3 (I4/mmm) 0.019, +392
Na7Sr5 (Pmm2) 0.038, +401
Na7Sr6 (R-3m) 0.005, +408
Na5Sr4 (I4/mmm) 0.034, +421
NaSr (Fd-3m) -0.007, +429
NaSr4F10 (R-3m) -3.732, +446
Na4Sr5 (Immm) 0.027, +511
Na2Sr3 (P42/mnm) 0.010, +534
Na3Sr4 (C2/m) 0.040, +538
Na5Sr7 (C2/m) 0.041, +550
Na3Sr5 (P4/mmm) 0.008, +553
NaSr2 (I4/mmm) 0.005, +587
Na2Sr5 (I4/mmm) 0.003, +626
Na3Sr7 (C2/m) 0.031, +641
Na3Sr8 (R-3m) 0.026, +660
NaSr3 (Immm) 0.019, +673
NaSr3 (P63/mmc) 0.043, +696
NaSr4 (I4/mmm) 0.006, +703
Na2Sr7 (P-31m) 0.033, +711
NaSr5 (P4/mmm) 0.005, +731
Na3Sr13 (Amm2) 0.026, +735
Na2Sr13 (P-1) 0.018, +774
NaSr6 (R-3) 0.028, +775
NaSr7 (Fm-3m) 0.022, +785
NaSr8 (I4/mmm) 0.019, +794
NaTe (Pbcn) -0.840, +820
NaTe (P63/mmc) -0.831, +829
NaTe (P-6m2) -0.807, +853
Sr (Fm-3m) 0.000, +872
Sr (P63/mmc) 0.002, +874
Sr (P63/mmc) 0.004, +876
Sr (Im-3m) 0.014, +886
Sr2F5 (Ibam) -3.459, +1018
SrTe2 (I4/mcm) -1.343, +1161
Na2Te3 (Pnma) -0.671, +1321
Na2Te3 (Cmc21) -0.622, +1370
Na3TeF7 (Cm) -2.560, +1508
NaTe2 (I-42d) -0.540, +1674
SrF3 (P21/m) -2.964, +1692
Na2TeF6 (P42/mnm) -2.463, +1851
Na2Te5 (Pnma) -0.447, +1925
Na2Te5 (C2/m) -0.436, +1936
Na2Te5 (Cmcm) -0.425, +1946
NaTe3 (P-3c1) -0.458, +2032
NaTe3 (Im-3m) -0.429, +2062
NaF2 (C2/m) -1.730, +2216
NaTeF5 (Pnma) -2.428, +2274
NaTeF5 (Pbcm) -2.420, +2282
NaTe4 (P21/c) -0.280, +2376
SrF4 (P-1) -2.413, +2496
SrTe2F10 (C2/c) -2.626, +2504
NaTe6 (C2/c) -0.204, +2642
NaTe2F9 (P-1) -2.289, +2703
Na3Te22 (I4/m) -0.122, +2800
NaF3 (P212121) -1.326, +3113
NaF3 (P212121) -1.318, +3121
TeF4 (P212121) -2.113, +3286
TeF4 (P212121) -2.092, +3307
Te (P3221) 0.000, +3320
Te (P3121) 0.000, +3320
Te (Cmmm) 0.000, +3320
Te (Pm-3m) 0.066, +3387
TeF6 (Pnma) -2.070, +3477
TeF6 (R-3) -2.070, +3477
TeF6 (C2/m) -2.069, +3478
F2 (C2/c) 0.000, +5918
F2 (Cmce) 0.001, +5919
F2 (C2/m) 0.002, +5920

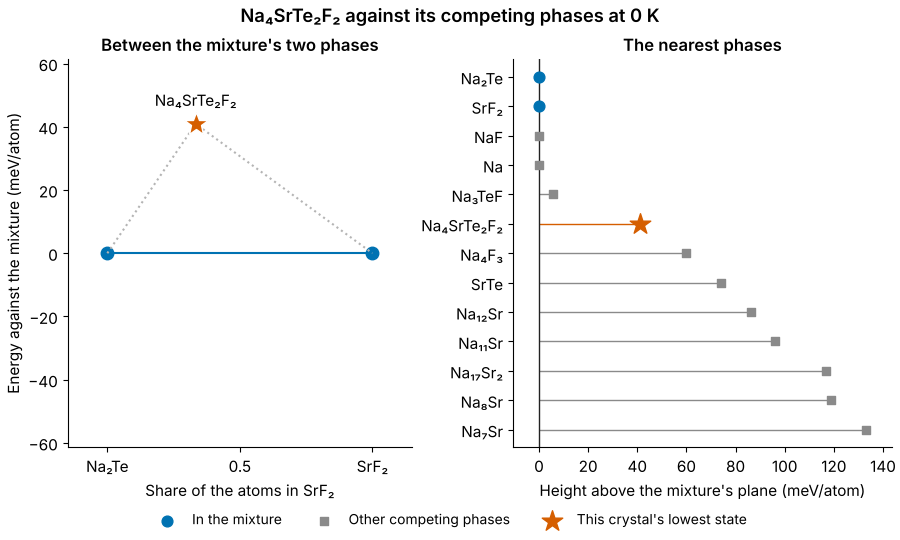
At 0 K the lowest state of Na4SrTe2F2 lies 40.9 meV/atom above the lowest mixture of the competing phases that were tried, which by shares of the atoms is 67% Na2Te and 33% SrF2. On the right, the lowest form of each nearby phase is set against a plane through the mixture's energies. With fewer phases than elements that plane isn't unique, so the other phases' heights depend on its choice.

## The polymorphs against temperature

A polymorph is one ordered structure, or one framework with all its orderings, and states of nearly the same structure count as one. Its free energy is its static energy, with the free energy of its own orderings if it has any, plus harmonic vibrations, which for a framework are interpolated between those of up to three orderings. The symmetry copies of a framework's lowest ordering don't count as entropy in it. Polymorphs don't mix: at each temperature the crystal takes the one of lowest free energy. The harmonic estimate flatters floppy frameworks, above all when hot, and knows nothing of melting. Orderings are worked out for only a few frameworks at most, so any other polymorph has no entropy of mixing, and its free energy is an upper bound.

The polymorphs in order of free energy at 300 K, with the space group (at a tolerance of its own, so it can differ from the other tables') and the volume in Å³/atom of the lowest state, and the energy in meV per atom above the products: static, and then the free energy at 100, 300, 600 and 900 K:
F1, Cmcm, 21.98: +40.9; +41.3, +41.5, +42.0, +42.5 (orderings of one framework)
F2, Pm, 22.18: +46.8; +45.6, +43.6, +39.5, +34.8 (orderings of one framework)
S40, P1, 22.25: +61.0; +59.8, +58.6, +56.5, +54.4
F3, Pbam, 23.21: +65.3; +63.5, +61.5, +55.7, +45.8 (orderings of one framework; soft modes, so its free energy is rough)
S60, C2/m, 22.01: +63.8; +62.8, +61.7, +59.9, +58.0
S75, P1, 22.48: +65.6; +64.8, +63.3, +61.1, +58.9
S98, P4mm, 22.45: +67.7; +65.9, +63.8, +60.3, +56.7
S119, P21, 24.34: +69.2; +67.2, +64.3, +59.6, +54.9 (soft modes, so its free energy is rough)
S155, P1, 22.38: +70.7; +68.3, +65.2, +60.0, +54.7 (vibrations borrowed from the most alike state; soft modes, so its free energy is rough)
S112, P21/c, 24.31: +68.9; +67.5, +65.7, +62.6, +59.5 (vibrations borrowed from the most alike state)
S138, Pmc21, 23.16: +70.0; +68.4, +65.7, +61.5, +57.2 (vibrations borrowed from the most alike state)
S143, Pm, 23.10: +70.2; +68.5, +65.8, +61.5, +57.2 (vibrations borrowed from the most alike state)
S120, Pca21, 24.33: +69.2; +67.8, +66.0, +62.9, +59.8
S134, C2/m, 24.49: +70.0; +68.5, +66.5, +63.4, +60.1
S130, P1, 24.42: +69.7; +68.4, +66.6, +63.8, +60.9
S202, P1, 23.33: +72.1; +70.2, +67.8, +63.8, +59.6
S164, C2/m, 24.79: +71.1; +69.9, +68.4, +65.9, +63.3
S225, Imma, 23.10: +73.0; +71.0, +68.5, +62.3, +55.4 (soft modes, so its free energy is rough)
S333, Cc, 24.48: +75.9; +73.2, +69.1, +62.5, +55.8 (soft modes, so its free energy is rough)
S466, P21/m, 24.09: +78.5; +75.8, +70.6, +62.8, +54.9 (soft modes, so its free energy is rough)
S506, I-4m2, 24.28: +79.6; +76.9, +71.7, +63.9, +56.0 (vibrations borrowed from the most alike state; soft modes, so its free energy is rough)
S555, P1, 24.01: +80.8; +77.8, +72.4, +64.2, +55.9 (vibrations borrowed from the most alike state; soft modes, so its free energy is rough)
S608, Amm2, 23.46: +82.0; +78.7, +73.1, +64.4, +55.7 (soft modes, so its free energy is rough)

Would Na4SrTe2F2 split into other compounds? At each temperature in K, its lowest polymorph, that polymorph's free energy in meV per atom above the products', so that it splits where this is positive, and the reaction:
0 (static): S1, +40.9; Na4SrTe2F2 → SrF2 + 2 Na2Te
100: F1, +41.3; Na4SrTe2F2 → SrF2 + 2 Na2Te
200: F1, +41.4; Na4SrTe2F2 → SrF2 + 2 Na2Te
300: F1, +41.5; Na4SrTe2F2 → SrF2 + 2 Na2Te
450: F2, +41.7; Na4SrTe2F2 → SrF2 + 2 Na2Te
600: F2, +39.5; Na4SrTe2F2 → SrF2 + 2 Na2Te
750: F2, +37.2; Na4SrTe2F2 → SrF2 + 2 Na2Te
900: F2, +34.8; Na4SrTe2F2 → SrF2 + 2 Na2Te

In this potential, at 100, 200, 300, 450, 600, 750 and 900 K Na4SrTe2F2 is unstable, and would split into Na2Te and SrF2. The products are the lowest mixture of the competing phases at each temperature, as ordered harmonic solids or ideal gases at 1 bar. There are no liquids, so a temperature at which a gas appears is rough. They form no solid solutions, which flatters a hot crystal. Nothing here says how fast it would split.

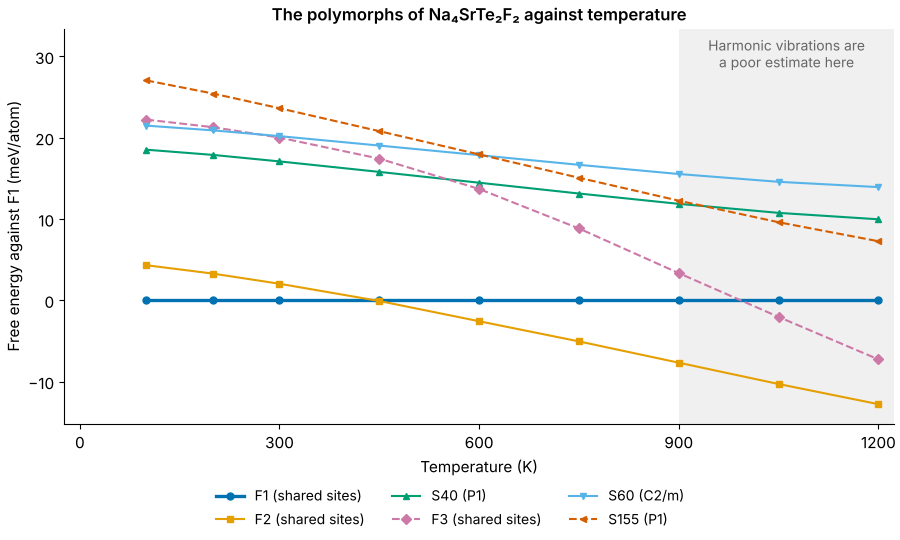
The free energies of the 6 polymorphs that come nearest to the lowest at some temperature up to 900 K, each with harmonic vibrations and any orderings of its own. The lowest is F1 from 100 to 300 K and F2 from 450 to 900 K. The next is F2 at 300 K, 2.0 meV/atom higher, and F1 at 900 K, 7.7 meV/atom higher. Dashed lines are rough: F3 and S155 owe much to soft modes, where the harmonic estimate is poor, and S155 has a like state's vibrations.

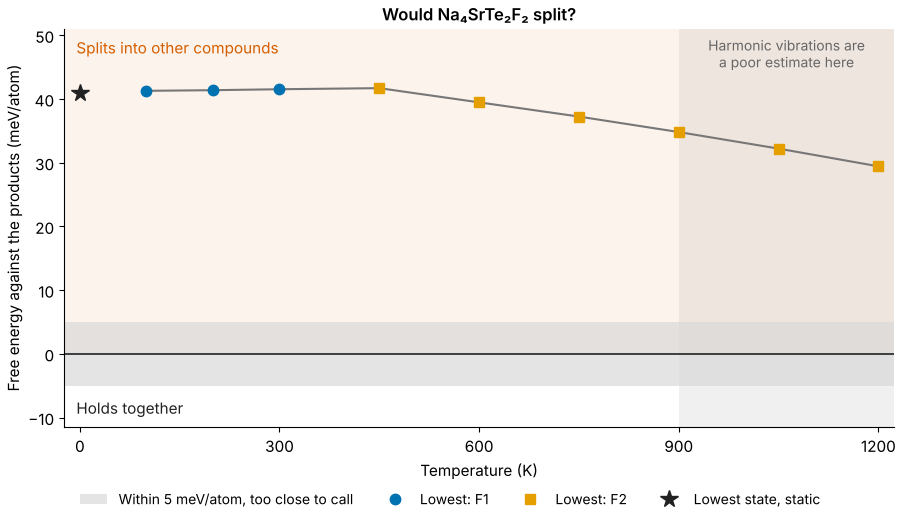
The free energy of the lowest polymorph against the lowest products at each temperature, in the learned potential with harmonic vibrations on both sides. It lies at +41.5 meV/atom at 300 K and +34.8 at 900 K. The products are Na2Te and SrF2 at 300 K, and the same at 900 K. They form no solid solutions, and nothing is allowed to melt.
